# Inelastic neutron scattering: NaInAgHgO2, polymorph S169

The nominal charges in NaInAgHgO2 are Na +1, In +1, Ag +1, Hg +1 and O -2.

The phonons here are calculated in the learned interatomic potential that was used for the structure search.

A neutron that creates a phonon loses that phonon's energy, so the scattering at each momentum transfer Q maps the spectrum. For one mode of angular frequency ω and eigenvector e, the strength is |Σ b·exp(−Q·U·Q/2)·(Q·e)/√m|²·(n + 1)·ħ/(2ω). Σ runs over the primitive cell's N atoms, b is the natural element's coherent scattering length in pymatgen's table, U the atom's mean square displacement, m its mass and n the mode's occupation. The dynamical matrix is taken at Q with the atoms' positions in its phases, so e already holds the phase factor through which the atoms interfere. S(Q, E) is the sum of the strengths in an energy bin, averaged over the directions of Q, and divided by N and by the bin's width. Modes under 0.1 THz are left out.

## Polymorph S169

The phonons are the learned potential's, from a supercell of 3216 atoms. In each of 40 shells of Q, 0.25 1/Å thick, 100 vectors were drawn at random. The table gives S(Q, E) in thousandths of fm² per meV and atom, averaged over ranges of Q in 1/Å. Empty rows are skipped. Below the optical modes the scattering comes from few of the vectors, and is the least sure. Warming fills the low modes, but its thermal factor also weakens every one-phonon line, so the warm spectrum can lie under the cold one at high energies.

| Energy (meV) | 20 K, Q 0 to 2 | 20 K, Q 2 to 4 | 20 K, Q 4 to 6 | 20 K, Q 6 to 8 | 20 K, Q 8 to 10 | 300 K, Q 2 to 10 |
| --- | --- | --- | --- | --- | --- | --- |
| 0.0 to 1.9 | 1.5 | 48.2 | 107.5 | 240.9 | 329.0 | 591.2 |
| 1.9 to 3.8 | 5.6 | 124.0 | 294.2 | 527.2 | 837.8 | 979.1 |
| 3.8 to 5.7 | 9.8 | 100.7 | 270.1 | 491.0 | 733.1 | 655.7 |
| 5.7 to 7.6 | 8.2 | 61.9 | 165.8 | 286.9 | 425.3 | 315.1 |
| 7.6 to 9.5 | 5.0 | 30.0 | 77.1 | 137.4 | 203.3 | 134.5 |
| 9.5 to 11.4 | 3.5 | 22.7 | 55.1 | 103.7 | 163.5 | 103.8 |
| 11.4 to 13.3 | 2.0 | 14.7 | 33.2 | 62.7 | 101.7 | 67.9 |
| 13.3 to 15.2 | 1.0 | 10.4 | 24.8 | 54.2 | 78.1 | 62.7 |
| 15.2 to 17.2 | 1.4 | 10.3 | 26.8 | 48.4 | 75.6 | 51.0 |
| 17.2 to 19.1 | 1.1 | 10.6 | 21.0 | 39.7 | 62.3 | 39.8 |
| 19.1 to 21.0 | 0.7 | 9.5 | 23.0 | 40.0 | 64.8 | 42.9 |
| 21.0 to 22.9 | 0.8 | 7.4 | 18.5 | 33.6 | 52.4 | 34.0 |
| 22.9 to 24.8 | 0.8 | 7.0 | 18.6 | 35.3 | 52.6 | 32.7 |
| 24.8 to 26.7 | 0.6 | 3.6 | 8.6 | 14.3 | 22.7 | 13.6 |
| 26.7 to 28.6 | 1.1 | 7.2 | 17.5 | 31.6 | 46.8 | 27.4 |
| 28.6 to 30.5 | 1.2 | 5.8 | 14.6 | 27.2 | 37.5 | 22.2 |
| 30.5 to 32.4 | 0.9 | 4.3 | 11.1 | 19.5 | 30.1 | 17.1 |
| 32.4 to 34.3 | 0.3 | 1.2 | 2.9 | 5.5 | 8.7 | 4.7 |
| 34.3 to 36.2 | 0.1 | 0.1 | 0.5 | 0.6 | 1.5 | 0.7 |
| 40.0 to 41.9 | 0.1 | 7.4 | 17.5 | 29.3 | 45.7 | 26.3 |
| 41.9 to 43.8 | 0.4 | 10.2 | 25.5 | 45.9 | 68.3 | 38.8 |
| 43.8 to 45.7 | 1.0 | 14.0 | 37.4 | 74.7 | 100.4 | 57.0 |
| 45.7 to 47.6 | 1.3 | 13.3 | 34.1 | 66.2 | 99.8 | 52.7 |
| 47.6 to 49.6 | 0.9 | 9.8 | 25.6 | 48.0 | 71.7 | 38.0 |
| 49.6 to 51.5 | 0.9 | 8.2 | 23.2 | 43.9 | 60.5 | 32.9 |
| 51.5 to 53.4 | 1.2 | 7.9 | 23.9 | 37.3 | 57.2 | 30.2 |
| 53.4 to 55.3 | 1.1 | 6.9 | 20.1 | 33.6 | 49.4 | 25.9 |
| 55.3 to 57.2 | 1.5 | 6.6 | 18.5 | 34.8 | 52.3 | 26.1 |
| 57.2 to 59.1 | 1.0 | 4.7 | 11.8 | 21.0 | 30.9 | 15.8 |
| 59.1 to 61.0 | 2.0 | 7.7 | 22.2 | 39.4 | 54.7 | 28.5 |
| 61.0 to 62.9 | 1.2 | 5.3 | 13.8 | 24.1 | 35.5 | 17.8 |
| 62.9 to 64.8 | 1.3 | 5.2 | 14.3 | 25.2 | 38.7 | 18.7 |
| 64.8 to 66.7 | 1.7 | 7.4 | 16.4 | 31.6 | 47.1 | 23.1 |
| 66.7 to 68.6 | 1.5 | 5.7 | 14.3 | 24.5 | 43.0 | 19.5 |
| 68.6 to 70.5 | 0.4 | 1.7 | 4.6 | 6.5 | 11.1 | 5.3 |
| 70.5 to 72.4 | 0.2 | 0.8 | 2.0 | 3.0 | 6.8 | 2.7 |
| 72.4 to 74.3 | 0.1 | 0.4 | 0.6 | 1.9 | 2.5 | 1.1 |

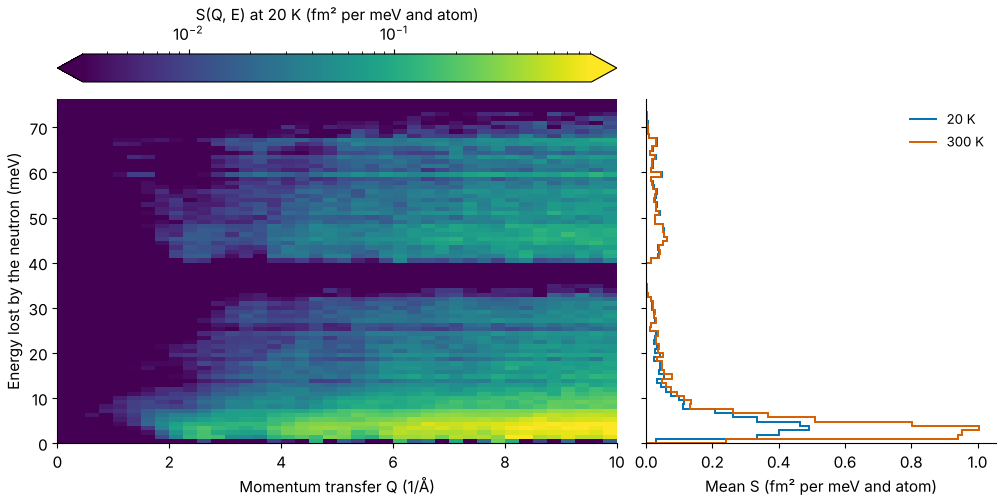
The coherent one-phonon scattering by a powder of S169 at 20 K (left, on a logarithmic scale), and its mean over Q from 2 to 10 1/Å at two temperatures (right). The speckle comes from sampling 100 vectors in each shell of Q.

These are the peaks of the mean spectrum at 20 K. A peak is a bin, 0.95 meV wide, that stands over three combined standard errors above the dip between it and any higher one. The search starts after the first bin that lies wholly above 0.1 THz, and at most the ten highest are listed.

| Energy (meV) | THz | S (fm² per meV and atom) | Standard error of S over ten batches of directions |
| --- | --- | --- | --- |
| 3.3 | 0.81 | 0.4909 | ±0.0072 |
| 14.8 | 3.57 | 0.0524 | ±0.0014 |
| 19.5 | 4.72 | 0.0411 | ±0.0012 |
| 21.4 | 5.18 | 0.0314 | ±0.0011 |
| 24.3 | 5.88 | 0.0307 | ±0.0007 |
| 45.3 | 10.94 | 0.0615 | ±0.0021 |
| 51.0 | 12.33 | 0.0413 | ±0.0020 |
| 55.7 | 13.48 | 0.0329 | ±0.0014 |
| 59.6 | 14.40 | 0.0475 | ±0.0019 |
| 67.2 | 16.24 | 0.0340 | ±0.0013 |

## Limits

As a test, six supercells were drawn from the harmonic phonons' own distribution of displacements, with zero-point motion. This is the rms force that the harmonic constants miss in them, as a share of the whole, at the first of 100, 300 and 600 K where it passes 40%. The test's supercell is smaller than the phonons', and has harmonic constants of its own. A large share need not shift an element's mean frequency much.

| T (K) | All atoms of S169 | O | Na | Ag | In | Hg |
| --- | --- | --- | --- | --- | --- | --- |
| 300 | 37% | 23% | 26% | 64% | 23% | 68% |
| 600 | 68% | 33% | 41% | 89% | 31% | 87% |

The bars cover the sampling alone. Incoherent scattering, absorption, scattering by several phonons and the modes' widths are left out, as is which Q and E an instrument can reach. In S169 68% of the rms force at 600 K isn't harmonic, so its values at that temperature and above are rough. For Hg in S169 68% of the rms force isn't harmonic at 300 K, so that element's motion is rough from there. No separate long-range electric term is added to the phonons, so the splitting of longitudinal from transverse optical modes is missing at Γ and rough near it. Neutrons are strongly absorbed by natural Hg and In, and that absorption is left out.
